# Polymorphs under pressure: Cs15Na3Nb2V2AsPO24, polymorph F2

DFT here is VASP in r²SCAN+rVV10.

The nominal charges in Cs15Na3Nb2V2AsPO24 are Cs +1, Na +1, Nb +5, V +5, As +5, P +5 and O -2.

## The polymorphs of Cs15Na3Nb2V2AsPO24 under pressure

Pressure favours the denser polymorph, since its free energy rises at a rate equal to its volume. All are counted from F2, which has the lowest free energy at 300 K among those calculated in DFT, though it need not have the lowest static energy. To first order, one that lies ΔF above it and differs in volume by ΔV overtakes it at P = −ΔF/ΔV, where one GPa times one Å³ is 6.2415 meV. The static energy ΔE gives a second estimate, without vibrations or the orderings' entropy.

No new runs are needed for this. A static energy is that of the polymorph's lowest state, as it was relaxed for the ranking in r²SCAN+rVV10, with no spin–orbit coupling, and a volume is the mean over its states by their shares at 300 K. The free energies are those of the polymorphs' ranking, which adds the learned potential's harmonic vibrations and the orderings' entropy to DFT's energies. A relaxation settles a volume only roughly, so a ΔV within a chosen 0.5%, here 0.105 Å³/atom, is taken to leave the crossing unresolved.

| polymorph | volume (Å³/atom) | ΔV (Å³/atom) | ΔF at 300 K (meV/atom) | static ΔE (meV/atom) | crossing at 300 K (GPa) | static crossing (GPa) |
| --- | --- | --- | --- | --- | --- | --- |
| F2 | 21.027 | 0.000 | 0.00 | 0.00 | — | — |
| S155 | 21.051 | +0.024 | +5.35 | +6.30 | unresolved | unresolved |
| F3 | 21.262 | +0.235 | +6.22 | +6.80 | none | none |
| S236 | 21.101 | +0.074 | +6.80 | +7.89 | unresolved | unresolved |
| S267 | 21.085 | +0.058 | +6.93 | +8.50 | unresolved | unresolved |
| S296 | 20.964 | -0.063 | +7.10 | +8.75 | unresolved | unresolved |
| S205 | 21.161 | +0.134 | +7.43 | +7.75 | none | none |
| S321 | 21.133 | +0.106 | +7.91 | +9.65 | none | none |
| S286 | 21.151 | +0.124 | +8.30 | +9.61 | none | none |
| S243 | 21.068 | +0.041 | +8.30 | +7.96 | unresolved | unresolved |
| S256 | 21.326 | +0.299 | +8.96 | +10.00 | none | none |
| S599 | 21.060 | +0.033 | +9.82 | +11.81 | unresolved | unresolved |
| F4 | 21.632 | +0.605 | +31.99 | +34.31 | none | none |

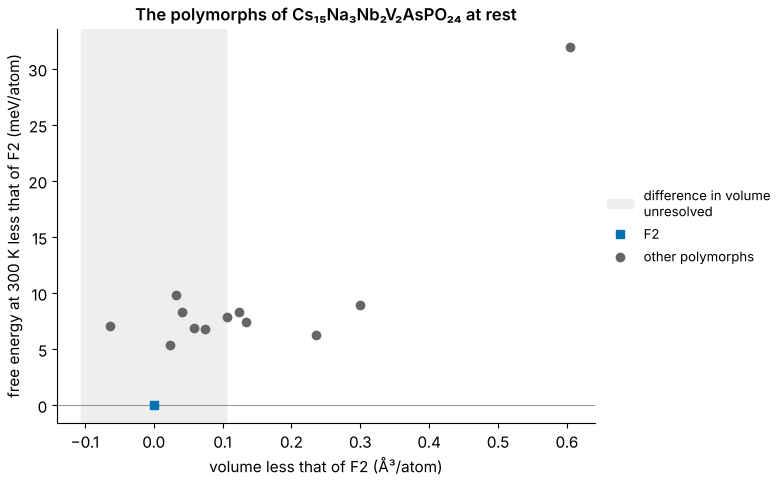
Each polymorph's free energy at 300 K against its static volume, both counted from those of F2. Pressure favours the points to the left.

First order neglects that two polymorphs may compress differently, so it holds only at a pressure that is small beside the bulk modulus. That of F2's main ordering is 36.4 GPa, and the order is followed to a fifth of it, 7.3 GPa. No polymorph that is more than 0.5% denser overtakes F2 at 300 K up to 7.3 GPa. Allowing for a volume that is up to 0.105 Å³/atom smaller than calculated, S296 might overtake F2 below 7.3 GPa.

### How far to trust it

The thermal terms are the learned potential's and harmonic, which is poor for a polymorph with soft modes, and nothing here measures their error. The volumes are static ones at rest, so thermal expansion is left out. Only polymorphs that were calculated in DFT are compared, so a denser one that is high at rest would be missed, and so would decomposition into other compounds.
